# The melt: density, structure, diffusion and viscosity: Zn3Ga8Co, polymorph F2

Zn3Ga8Co is treated as an alloy, with no charges.

Classical molecular dynamics of the melt in a learned interatomic potential, with diffusion from mean squared displacements and viscosity from the Green–Kubo relation. A melt has no memory of a polymorph, so this holds for the composition. The box holds 384 atoms for 82 ps, so the melt cannot part into two liquids or lose a gas as a real one might, and diffusion in so small a box is somewhat too slow. The nuclei are classical, and the potential has no explicit electrons.

A box of 384 atoms was melted at 1115 K and drawn out into a cube. Copies were run at 1.05, 1.2 and 1.35 times 630 K, from which a slab of polymorph F2 showed signs of melting beside its melt in the runs on the crystal. The melting point may lie well below that. Each settled for 12 ps and was measured for 20 ps at zero pressure, and then ran for 50 ps at its mean volume with a weak thermostat. The time step was 3 fs.

A run is left out if it swelled to over 2.5 times the volume of the crystal at rest, as when something boils off, or if its volume drifted steadily by over 6% from the first three tenths of the measured stretch to the last three. So is any run hotter than one that swelled.

| T (K) | Volume over the crystal's | Drift (%) | Kept |
| --- | --- | --- | --- |
| 660 | 1.06 ± 0.01 | -0.7 | yes |
| 760 | 1.07 ± 0.01 | 0.1 | yes |
| 850 | 1.08 ± 0.01 | 0.6 | yes |

## Density and heat capacity

The enthalpy is measured from the crystal at rest, whose volume is 16.78 Å³ per atom. Errors are from five blocks, and are doubled, since a melt's blocks are correlated. The density is 1.66054 × 67.738/V, where 67.738 is the mean atomic mass.

| T set (K) | T found (K) | Enthalpy (meV/atom) | V (Å³/atom) | Density (g/cm³) |
| --- | --- | --- | --- | --- |
| 660 | 649 | 240.6 ± 2.8 | 17.75 ± 0.05 | 6.338 ± 0.019 |
| 760 | 754 | 276.4 ± 2.6 | 17.98 ± 0.03 | 6.257 ± 0.010 |
| 850 | 840 | 305.4 ± 4.9 | 18.14 ± 0.05 | 6.202 ± 0.019 |

A melt that is still settling, or boiling, shows a drift. These are successive tenths of each measured stretch, as the enthalpy and V.

| Tenth | 660 K | 760 K | 850 K |
| --- | --- | --- | --- |
| 1 | 241.2, 17.70 | 282.6, 17.95 | 300.4, 18.13 |
| 2 | 247.5, 17.88 | 274.6, 18.00 | 295.7, 18.01 |
| 3 | 245.0, 17.82 | 271.0, 17.92 | 304.4, 18.12 |
| 4 | 240.8, 17.77 | 272.3, 17.95 | 303.8, 18.06 |
| 5 | 238.9, 17.81 | 273.9, 18.01 | 301.1, 18.08 |
| 6 | 237.4, 17.76 | 282.8, 18.03 | 312.2, 18.20 |
| 7 | 238.9, 17.72 | 275.5, 17.96 | 307.7, 18.14 |
| 8 | 242.4, 17.67 | 276.9, 17.98 | 301.7, 18.15 |
| 9 | 236.8, 17.67 | 275.3, 17.97 | 309.7, 18.18 |
| 10 | 237.3, 17.68 | 279.8, 17.99 | 317.1, 18.28 |

A straight line's slope is Σ (T − T̄) y / Σ (T − T̄)², with the temperatures found, and its error is from the points' errors or their scatter, whichever is larger. With y = ln V the expansion is 2.08/18301 = 114 ± 22 × 10⁻⁶/K, and with y the enthalpy the heat capacity is 6206/18301 = 0.3391 meV/K per atom, or 3.94 ± 0.34 k.

## Structure

g(r) is the density of one element's atoms at a distance r from another's, over their mean density. It was gathered in steps of 0.05 Å, and is printed in steps of 0.1 Å from the first that isn't empty.

At 660 K:

| r (Å) | Co–Co | Co–Zn | Co–Ga | Zn–Zn | Zn–Ga | Ga–Ga |
| --- | --- | --- | --- | --- | --- | --- |
| 2.15 | 0 | 0.02 | 0.21 | 0 | 0 | 0 |
| 2.25 | 0 | 0.34 | 1.88 | 0.06 | 0.05 | 0.01 |
| 2.35 | 0 | 1.45 | 5.25 | 0.49 | 0.38 | 0.11 |
| 2.45 | 0.11 | 3.12 | 6.51 | 1.52 | 1.27 | 0.57 |
| 2.55 | 0.37 | 3.16 | 4.69 | 2.46 | 2.30 | 1.38 |
| 2.65 | 0.50 | 2.47 | 2.64 | 2.86 | 2.78 | 2.05 |
| 2.75 | 0.58 | 1.54 | 1.39 | 2.61 | 2.75 | 2.38 |
| 2.85 | 0.63 | 1.00 | 0.70 | 2.06 | 2.34 | 2.32 |
| 2.95 | 0.49 | 0.54 | 0.38 | 1.56 | 1.83 | 2.03 |
| 3.05 | 0.36 | 0.31 | 0.22 | 1.25 | 1.45 | 1.68 |
| 3.15 | 0.29 | 0.21 | 0.15 | 0.95 | 1.15 | 1.43 |
| 3.25 | 0.17 | 0.18 | 0.11 | 0.80 | 0.96 | 1.19 |
| 3.35 | 0.10 | 0.14 | 0.12 | 0.71 | 0.81 | 1.01 |
| 3.45 | 0.08 | 0.16 | 0.12 | 0.61 | 0.73 | 0.89 |
| 3.55 | 0.07 | 0.18 | 0.14 | 0.62 | 0.68 | 0.80 |
| 3.65 | 0.08 | 0.24 | 0.18 | 0.58 | 0.65 | 0.74 |
| 3.75 | 0.09 | 0.32 | 0.25 | 0.59 | 0.65 | 0.73 |
| 3.85 | 0.08 | 0.42 | 0.37 | 0.61 | 0.65 | 0.71 |
| 3.95 | 0.25 | 0.58 | 0.50 | 0.65 | 0.69 | 0.71 |
| 4.05 | 0.31 | 0.84 | 0.75 | 0.72 | 0.72 | 0.75 |
| 4.15 | 0.50 | 1.12 | 1.03 | 0.78 | 0.78 | 0.78 |
| 4.25 | 0.74 | 1.43 | 1.29 | 0.84 | 0.85 | 0.83 |
| 4.35 | 0.99 | 1.69 | 1.50 | 0.92 | 0.93 | 0.90 |
| 4.45 | 1.73 | 1.82 | 1.69 | 1.01 | 1.00 | 0.99 |
| 4.55 | 2.85 | 1.87 | 1.71 | 1.10 | 1.04 | 1.02 |
| 4.65 | 3.84 | 1.93 | 1.66 | 1.14 | 1.11 | 1.05 |
| 4.75 | 3.87 | 1.72 | 1.61 | 1.12 | 1.12 | 1.06 |
| 4.85 | 2.93 | 1.65 | 1.45 | 1.15 | 1.11 | 1.01 |
| 4.95 | 2.15 | 1.47 | 1.31 | 1.15 | 1.10 | 1.01 |
| 5.05 | 1.25 | 1.34 | 1.14 | 1.08 | 1.09 | 1.00 |
| 5.15 | 0.68 | 1.04 | 1.02 | 1.08 | 1.12 | 1.01 |
| 5.25 | 0.44 | 0.92 | 0.86 | 1.09 | 1.11 | 1.03 |
| 5.35 | 0.27 | 0.82 | 0.76 | 1.06 | 1.09 | 1.06 |
| 5.45 | 0.21 | 0.70 | 0.72 | 1.02 | 1.07 | 1.06 |
| 5.55 | 0.16 | 0.62 | 0.66 | 0.98 | 1.05 | 1.06 |
| 5.65 | 0.22 | 0.58 | 0.59 | 0.95 | 1.02 | 1.05 |
| 5.75 | 0.33 | 0.62 | 0.61 | 0.88 | 1.00 | 1.03 |
| 5.85 | 0.42 | 0.63 | 0.62 | 0.89 | 0.98 | 1.01 |
| 5.95 | 0.56 | 0.67 | 0.67 | 0.92 | 0.95 | 1.00 |

At 760 K:

| r (Å) | Co–Co | Co–Zn | Co–Ga | Zn–Zn | Zn–Ga | Ga–Ga |
| --- | --- | --- | --- | --- | --- | --- |
| 2.05 | 0 | 0 | 0 | 0 | 0 | 0 |
| 2.15 | 0 | 0.03 | 0.26 | 0.01 | 0 | 0 |
| 2.25 | 0.02 | 0.46 | 2.00 | 0.11 | 0.07 | 0.01 |
| 2.35 | 0.05 | 1.75 | 4.74 | 0.57 | 0.45 | 0.15 |
| 2.45 | 0.11 | 3.48 | 5.81 | 1.53 | 1.28 | 0.66 |
| 2.55 | 0.26 | 3.68 | 4.45 | 2.41 | 2.22 | 1.40 |
| 2.65 | 0.34 | 2.82 | 2.63 | 2.69 | 2.68 | 2.07 |
| 2.75 | 0.61 | 1.82 | 1.48 | 2.38 | 2.64 | 2.33 |
| 2.85 | 0.55 | 1.12 | 0.85 | 2.05 | 2.21 | 2.23 |
| 2.95 | 0.56 | 0.69 | 0.46 | 1.64 | 1.79 | 1.95 |
| 3.05 | 0.45 | 0.44 | 0.30 | 1.29 | 1.46 | 1.67 |
| 3.15 | 0.28 | 0.34 | 0.19 | 1.02 | 1.19 | 1.38 |
| 3.25 | 0.15 | 0.28 | 0.16 | 0.85 | 1.00 | 1.17 |
| 3.35 | 0.17 | 0.21 | 0.15 | 0.77 | 0.85 | 1.02 |
| 3.45 | 0.10 | 0.21 | 0.14 | 0.64 | 0.76 | 0.91 |
| 3.55 | 0.11 | 0.22 | 0.17 | 0.68 | 0.70 | 0.83 |
| 3.65 | 0.15 | 0.23 | 0.21 | 0.58 | 0.68 | 0.79 |
| 3.75 | 0.17 | 0.33 | 0.27 | 0.62 | 0.67 | 0.75 |
| 3.85 | 0.22 | 0.46 | 0.39 | 0.63 | 0.67 | 0.75 |
| 3.95 | 0.31 | 0.62 | 0.55 | 0.68 | 0.71 | 0.74 |
| 4.05 | 0.47 | 0.80 | 0.75 | 0.69 | 0.75 | 0.76 |
| 4.15 | 0.73 | 1.04 | 0.98 | 0.73 | 0.78 | 0.79 |
| 4.25 | 0.89 | 1.35 | 1.23 | 0.84 | 0.85 | 0.84 |
| 4.35 | 1.28 | 1.55 | 1.40 | 0.91 | 0.91 | 0.91 |
| 4.45 | 1.73 | 1.67 | 1.57 | 1.02 | 1.00 | 0.95 |
| 4.55 | 2.49 | 1.77 | 1.62 | 1.04 | 1.05 | 1.00 |
| 4.65 | 3.50 | 1.81 | 1.63 | 1.05 | 1.08 | 1.01 |
| 4.75 | 3.32 | 1.70 | 1.58 | 1.14 | 1.13 | 1.04 |
| 4.85 | 2.98 | 1.60 | 1.47 | 1.16 | 1.11 | 1.03 |
| 4.95 | 2.13 | 1.47 | 1.35 | 1.10 | 1.11 | 1.01 |
| 5.05 | 1.55 | 1.29 | 1.19 | 1.09 | 1.10 | 1.01 |
| 5.15 | 0.86 | 1.13 | 1.04 | 1.07 | 1.10 | 1.04 |
| 5.25 | 0.65 | 0.95 | 0.95 | 1.06 | 1.10 | 1.04 |
| 5.35 | 0.45 | 0.81 | 0.83 | 1.05 | 1.09 | 1.04 |
| 5.45 | 0.32 | 0.73 | 0.76 | 1.01 | 1.06 | 1.04 |
| 5.55 | 0.27 | 0.66 | 0.68 | 0.94 | 1.05 | 1.05 |
| 5.65 | 0.32 | 0.65 | 0.68 | 0.92 | 1.04 | 1.03 |
| 5.75 | 0.37 | 0.62 | 0.64 | 0.92 | 1.01 | 1.02 |
| 5.85 | 0.47 | 0.66 | 0.66 | 0.87 | 0.97 | 1.02 |
| 5.95 | 0.59 | 0.67 | 0.68 | 0.90 | 0.98 | 1.00 |

At 850 K:

| r (Å) | Co–Co | Co–Zn | Co–Ga | Zn–Zn | Zn–Ga | Ga–Ga |
| --- | --- | --- | --- | --- | --- | --- |
| 2.05 | 0 | 0 | 0.01 | 0 | 0 | 0 |
| 2.15 | 0.02 | 0.06 | 0.35 | 0.01 | 0 | 0 |
| 2.25 | 0.02 | 0.47 | 2.16 | 0.18 | 0.09 | 0.03 |
| 2.35 | 0.15 | 1.57 | 4.81 | 0.67 | 0.51 | 0.19 |
| 2.45 | 0.28 | 2.96 | 5.51 | 1.58 | 1.39 | 0.72 |
| 2.55 | 0.63 | 3.02 | 4.31 | 2.35 | 2.24 | 1.44 |
| 2.65 | 0.76 | 2.47 | 2.75 | 2.68 | 2.59 | 2.03 |
| 2.75 | 1.03 | 1.62 | 1.54 | 2.32 | 2.51 | 2.23 |
| 2.85 | 0.86 | 1.07 | 0.90 | 1.99 | 2.13 | 2.16 |
| 2.95 | 0.65 | 0.70 | 0.53 | 1.51 | 1.79 | 1.90 |
| 3.05 | 0.48 | 0.48 | 0.36 | 1.22 | 1.45 | 1.62 |
| 3.15 | 0.30 | 0.37 | 0.28 | 1.13 | 1.20 | 1.39 |
| 3.25 | 0.23 | 0.27 | 0.21 | 0.90 | 0.99 | 1.19 |
| 3.35 | 0.18 | 0.25 | 0.20 | 0.81 | 0.86 | 1.05 |
| 3.45 | 0.12 | 0.22 | 0.21 | 0.70 | 0.78 | 0.94 |
| 3.55 | 0.07 | 0.27 | 0.20 | 0.68 | 0.73 | 0.85 |
| 3.65 | 0.12 | 0.32 | 0.27 | 0.63 | 0.69 | 0.79 |
| 3.75 | 0.12 | 0.39 | 0.30 | 0.67 | 0.70 | 0.76 |
| 3.85 | 0.23 | 0.56 | 0.42 | 0.68 | 0.70 | 0.74 |
| 3.95 | 0.32 | 0.62 | 0.58 | 0.71 | 0.70 | 0.75 |
| 4.05 | 0.58 | 0.85 | 0.76 | 0.74 | 0.73 | 0.77 |
| 4.15 | 0.84 | 1.03 | 0.95 | 0.81 | 0.78 | 0.82 |
| 4.25 | 0.98 | 1.22 | 1.17 | 0.85 | 0.83 | 0.83 |
| 4.35 | 1.60 | 1.42 | 1.35 | 0.94 | 0.89 | 0.90 |
| 4.45 | 2.06 | 1.63 | 1.50 | 1.02 | 0.97 | 0.95 |
| 4.55 | 2.74 | 1.58 | 1.59 | 1.09 | 1.01 | 0.99 |
| 4.65 | 3.29 | 1.65 | 1.56 | 1.13 | 1.04 | 1.03 |
| 4.75 | 3.35 | 1.60 | 1.50 | 1.17 | 1.08 | 1.04 |
| 4.85 | 2.68 | 1.48 | 1.46 | 1.18 | 1.10 | 1.03 |
| 4.95 | 2.08 | 1.40 | 1.34 | 1.20 | 1.10 | 1.04 |
| 5.05 | 1.38 | 1.23 | 1.23 | 1.18 | 1.10 | 1.04 |
| 5.15 | 0.96 | 1.08 | 1.09 | 1.17 | 1.08 | 1.04 |
| 5.25 | 0.67 | 0.89 | 0.96 | 1.17 | 1.09 | 1.05 |
| 5.35 | 0.48 | 0.84 | 0.88 | 1.11 | 1.08 | 1.05 |
| 5.45 | 0.37 | 0.75 | 0.78 | 1.07 | 1.04 | 1.06 |
| 5.55 | 0.41 | 0.70 | 0.74 | 1.02 | 1.03 | 1.04 |
| 5.65 | 0.37 | 0.65 | 0.73 | 0.97 | 1.01 | 1.04 |
| 5.75 | 0.45 | 0.64 | 0.68 | 0.98 | 0.97 | 1.01 |
| 5.85 | 0.56 | 0.68 | 0.70 | 0.92 | 0.97 | 1.00 |
| 5.95 | 0.57 | 0.68 | 0.73 | 0.95 | 0.96 | 1.00 |

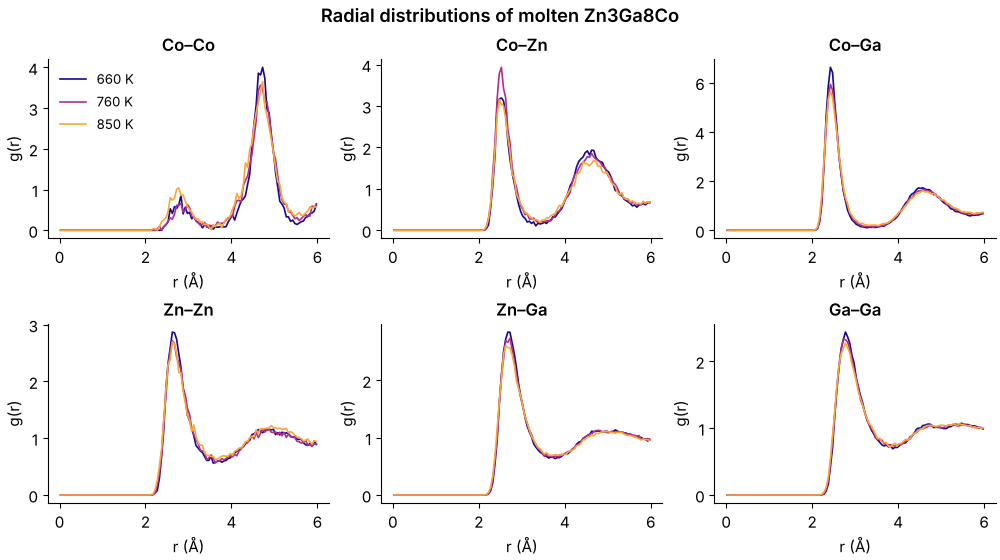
The radial distribution of each pair of elements in molten Zn3Ga8Co, at 660, 760 and 850 K.

The number of neighbours is the integral of 4πr²ρ g(r) out to the minimum after the first peak, on the finer steps. A peak under 0.8 doesn't count, and a pair is left out unless g(r), smoothed, then falls to under 1 and under 0.6 of the peak within the range gathered.

| T (K) | Pair | Peak (Å) | Height | Minimum (Å) | Of the second round the first | Of the first round the second |
| --- | --- | --- | --- | --- | --- | --- |
| 660 | Co–Co | 4.73 | 4.0 | 5.55 | 3.23 | 3.23 |
| 760 | Co–Co | 4.67 | 3.6 | 5.60 | 3.35 | 3.35 |
| 850 | Co–Co | 2.78 | 1.0 | 3.55 | 0.27 | 0.27 |
| 660 | Co–Zn | 2.53 | 3.2 | 3.35 | 1.74 | 0.58 |
| 760 | Co–Zn | 2.53 | 3.9 | 3.45 | 2.09 | 0.70 |
| 850 | Co–Zn | 2.48 | 3.2 | 3.45 | 1.87 | 0.62 |
| 660 | Co–Ga | 2.43 | 6.6 | 3.35 | 7.20 | 0.90 |
| 760 | Co–Ga | 2.43 | 5.9 | 3.40 | 6.98 | 0.87 |
| 850 | Co–Ga | 2.43 | 5.7 | 3.50 | 7.22 | 0.90 |
| 660 | Zn–Zn | 2.62 | 2.9 | 3.70 | 2.81 | 2.81 |
| 760 | Zn–Zn | 2.62 | 2.7 | 3.70 | 2.80 | 2.80 |
| 850 | Zn–Zn | 2.62 | 2.7 | 3.70 | 2.80 | 2.80 |
| 660 | Zn–Ga | 2.68 | 2.8 | 3.80 | 8.47 | 3.18 |
| 760 | Zn–Ga | 2.73 | 2.7 | 3.75 | 8.12 | 3.05 |
| 850 | Zn–Ga | 2.62 | 2.6 | 3.75 | 8.06 | 3.02 |
| 660 | Ga–Ga | 2.78 | 2.4 | 3.90 | 8.84 | 8.84 |
| 760 | Ga–Ga | 2.73 | 2.3 | 3.90 | 8.75 | 8.75 |
| 850 | Ga–Ga | 2.78 | 2.3 | 3.85 | 8.39 | 8.39 |

## Diffusion

The mean squared displacement of Co, in Å²:

| Time (ps) | 660 K | 760 K | 850 K |
| --- | --- | --- | --- |
| 0.1 | 0.11 | 0.13 | 0.15 |
| 0.2 | 0.14 | 0.18 | 0.23 |
| 0.3 | 0.17 | 0.22 | 0.30 |
| 0.4 | 0.21 | 0.28 | 0.37 |
| 0.7 | 0.30 | 0.42 | 0.58 |
| 1.2 | 0.41 | 0.62 | 0.90 |
| 1.9 | 0.54 | 0.86 | 1.32 |
| 3.1 | 0.76 | 1.22 | 2.05 |
| 5.0 | 1.11 | 1.86 | 3.25 |
| 7.5 | 1.62 | 2.80 | 4.88 |
| 10.0 | 2.05 | 3.77 | 6.45 |
| 12.5 | 2.38 | 4.68 | 7.98 |
| 15.0 | 2.74 | 5.74 | 9.68 |
| 17.5 | 3.00 | 6.66 | 10.97 |
| 20.0 | 3.36 | 7.62 | 12.29 |

The mean squared displacement of Zn, in Å²:

| Time (ps) | 660 K | 760 K | 850 K |
| --- | --- | --- | --- |
| 0.1 | 0.17 | 0.20 | 0.22 |
| 0.2 | 0.39 | 0.45 | 0.52 |
| 0.3 | 0.57 | 0.68 | 0.81 |
| 0.4 | 0.73 | 0.89 | 1.08 |
| 0.7 | 1.14 | 1.46 | 1.86 |
| 1.2 | 1.71 | 2.33 | 3.10 |
| 1.9 | 2.47 | 3.50 | 4.78 |
| 3.1 | 3.72 | 5.46 | 7.60 |
| 5.0 | 5.66 | 8.57 | 12.04 |
| 7.5 | 8.23 | 13.07 | 17.66 |
| 10.0 | 10.86 | 17.31 | 23.35 |
| 12.5 | 13.37 | 21.60 | 28.81 |
| 15.0 | 15.87 | 25.93 | 34.85 |
| 17.5 | 18.38 | 30.07 | 40.39 |
| 20.0 | 20.80 | 33.96 | 46.59 |

The mean squared displacement of Ga, in Å²:

| Time (ps) | 660 K | 760 K | 850 K |
| --- | --- | --- | --- |
| 0.1 | 0.16 | 0.18 | 0.21 |
| 0.2 | 0.35 | 0.41 | 0.48 |
| 0.3 | 0.52 | 0.62 | 0.73 |
| 0.4 | 0.66 | 0.81 | 0.97 |
| 0.7 | 1.01 | 1.32 | 1.63 |
| 1.2 | 1.49 | 2.08 | 2.67 |
| 1.9 | 2.13 | 3.12 | 4.08 |
| 3.1 | 3.18 | 4.89 | 6.47 |
| 5.0 | 4.88 | 7.71 | 10.25 |
| 7.5 | 7.16 | 11.66 | 15.38 |
| 10.0 | 9.32 | 15.47 | 20.10 |
| 12.5 | 11.53 | 19.09 | 24.95 |
| 15.0 | 13.85 | 22.90 | 30.05 |
| 17.5 | 16.10 | 26.53 | 34.88 |
| 20.0 | 18.47 | 29.83 | 39.65 |

D is a sixth of the slope between a tenth and four tenths of the run, with an error from resampling the atoms. The table has it in 10⁻⁵ cm²/s, which is a tenth of an Å²/ps.

| Element | 660 K | 760 K | 850 K |
| --- | --- | --- | --- |
| Co | under 0.24 ± 0.04 | 0.64 ± 0.10 | 1.01 ± 0.12 |
| Zn | 1.68 ± 0.16 | 2.82 ± 0.16 | 3.81 ± 0.25 |
| Ga | 1.50 ± 0.09 | 2.46 ± 0.11 | 3.26 ± 0.15 |

At 660 K some element had moved under 2 Å by the end of that stretch. The melt is then too thick, or too near a glass, for a viscosity from a run this short, and the small values of D are upper limits.

## Viscosity

The viscosity is V/kT times the integral of a shear stress's correlation with itself. Five independent shear stresses were followed, each in two halves of the run, and the error is the standard error of those ten. The table has the integral in mPa s against its upper limit.

| Limit (ps) | 660 K | 760 K | 850 K |
| --- | --- | --- | --- |
| 0.2 | 2.32 ± 0.14 | 1.82 ± 0.15 | 1.96 ± 0.09 |
| 0.4 | 3.08 ± 0.28 | 2.25 ± 0.24 | 2.50 ± 0.15 |
| 0.6 | 3.53 ± 0.43 | 2.58 ± 0.33 | 2.84 ± 0.20 |
| 0.8 | 4.01 ± 0.59 | 2.95 ± 0.37 | 3.11 ± 0.27 |
| 1.0 | 4.54 ± 0.71 | 3.12 ± 0.43 | 3.28 ± 0.30 |
| 1.2 | 4.91 ± 0.80 | 3.22 ± 0.48 | 3.40 ± 0.33 |
| 1.4 | 5.26 ± 0.90 | 3.35 ± 0.56 | 3.44 ± 0.37 |
| 1.6 | 5.66 ± 1.01 | 3.52 ± 0.61 | 3.43 ± 0.42 |
| 1.8 | 6.01 ± 1.11 | 3.64 ± 0.64 | 3.52 ± 0.49 |
| 2.0 | 6.35 ± 1.23 | 3.68 ± 0.69 | 3.59 ± 0.53 |
| 2.2 | 6.68 ± 1.36 | 3.73 ± 0.75 | 3.72 ± 0.56 |
| 2.4 | 7.09 ± 1.47 | 3.74 ± 0.78 | 3.90 ± 0.58 |
| 2.6 | 7.40 ± 1.56 | 3.77 ± 0.75 | 3.94 ± 0.63 |
| 2.8 | 7.69 ± 1.65 | 3.77 ± 0.79 | 3.84 ± 0.66 |
| 3.0 | 8.09 ± 1.80 | 3.70 ± 0.86 | 3.72 ± 0.68 |
| 3.2 | 8.40 ± 1.95 | 3.73 ± 0.93 | 3.61 ± 0.68 |
| 3.4 | 8.57 ± 2.05 | 3.86 ± 1.00 | 3.56 ± 0.67 |
| 3.6 | 8.67 ± 2.14 | 4.00 ± 1.03 | 3.54 ± 0.66 |
| 3.8 | 8.92 ± 2.24 | 3.92 ± 1.02 | 3.35 ± 0.68 |
| 4.0 | 9.16 ± 2.38 | 3.90 ± 1.01 | 3.26 ± 0.73 |

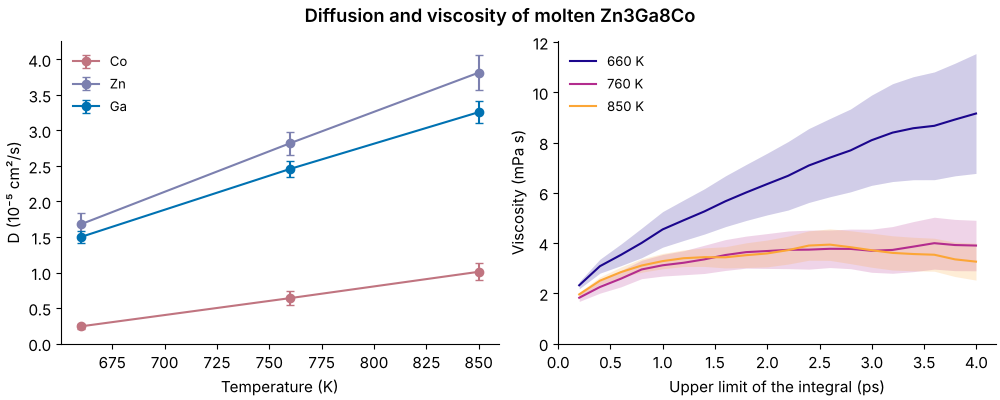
Each element's diffusion coefficient in molten Zn3Ga8Co against temperature (left), and the Green–Kubo integral of its shear stress with its standard error (right). Its noise grows with the limit, so a viscosity is read from the first stretch that rises by under 15%, if there is one, and leaves out any later drift.

Noise grows with the limit, so the value taken is the mean over the first stretch, from 0.6, 1, 1.4 or 2 ps to twice that, in which the integral rises by under 15%. Half that stretch's change is added to its error in quadrature. Failing such a stretch the last is used, and gives only a lower limit if the rise is larger than the error. At 660 K it is not resolved. At 760 K it is 3.65 ± 0.73 mPa s, from 1.4 to 2.8 ps. At 850 K it is 3.44 ± 0.44 mPa s, from 1 to 2 ps.
